# The statistical mechanics of Au5I4Cl

The nominal charges in Au5I4Cl are Au +1, I -1 and Cl -1. This works out the orderings within each of its polymorphs, which polymorph is lowest at each temperature, and whether it would split into other compounds. These energies come from a learned interatomic potential, not from DFT, and are for static structures at zero pressure. Heights are in meV per atom above the lowest state that the search found. A structure is given by its space group, its conventional cell in Å and degrees, and one atom of each site, with its Wyckoff position and fractional coordinates. Wave vectors and meshes refer to the primitive cell that was calculated, which isn't always the one printed. An atom's neighbours are those within 1.2 times the distance of its nearest, with each distance scaled by the two atoms' covalent radii, and any within the sum of those radii.

## Exchanges

The energy in eV to exchange two atoms and relax, from the cheapest to the dearest exchange tried:
In S1, in a cell of 40 atoms: Cl with I, 0.03 to 0.09.
In S269, in a cell of 60 atoms: Cl with I, 0.01 to 0.05.
In S394, in a cell of 60 atoms: Cl with I, 0.01 to 0.05.
In S411, in a cell of 60 atoms: Cl with I, 0.02 to 0.04.
In S426, in a cell of 60 atoms: Cl with I, 0.01 to 0.05.
In S465, in a cell of 40 atoms: Cl with I, 0.08 to 0.12.
In S467, in a cell of 40 atoms: Cl with I, -0.02 to 0.02.
In S468, in a cell of 60 atoms: Cl with I, -0.02 to 0.02.
In S469, in a cell of 60 atoms: Cl with I, -0.08 to 0.01.
In S473, in a cell of 60 atoms: Cl with I, 0.02 to 0.05.
In S476, in a cell of 60 atoms: Cl with I, 0.01 to 0.05.
In S479, in a cell of 60 atoms: Cl with I, -0.01 to 0.05.

## Framework F1

Framework F1 was taken from state S1. In its cell of 40 atoms, Cl and I share sites, which gives 4845 arrangements. With the shared sites taken as alike it has space group P42/ncm, and 10 symmetry operations map the cell on itself. Symmetry leaves 507 distinct ones, and all were relaxed.

The lowest ordering of F1:
P1; a 9.435, b 9.592, c 13.993, α 105.8, β 97.5, γ 90.6
Au 0.398 0.058 0.750
Au 0.098 0.950 0.745
Au 0.106 0.956 0.257
Au 0.196 0.653 0.258
Au 0.200 0.659 0.750
Au 0.902 0.548 0.746
Au 0.895 0.549 0.249
Au 0.003 0.254 0.256
Au 0.998 0.248 0.744
Au 0.695 0.158 0.740
Au 0.701 0.151 0.249
Au 0.799 0.853 0.255
Au 0.802 0.837 0.742
Au 0.502 0.748 0.748
Au 0.504 0.755 0.256
Au 0.601 0.452 0.250
Au 0.600 0.446 0.744
Au 0.301 0.345 0.752
Au 0.305 0.357 0.258
Au 0.406 0.054 0.250
I 0.998 0.028 0.587
I 0.921 0.842 0.099
I 0.296 0.068 0.413
I 0.715 0.432 0.088
I 0.068 0.663 0.413
I 0.185 0.876 0.908
I 0.520 0.041 0.088
I 0.877 0.262 0.412
I 0.992 0.464 0.902
I 0.433 0.850 0.595
I 0.321 0.640 0.100
I 0.775 0.058 0.890
I 0.221 0.439 0.599
I 0.124 0.244 0.098
I 0.492 0.475 0.415
I 0.577 0.651 0.903
Cl 0.375 0.255 0.891
Cl 0.821 0.632 0.605
Cl 0.623 0.251 0.602
Cl 0.679 0.860 0.394
Au has 2 I/Cl at 2.36–2.61 Å.
Volume 30.17 Å³/atom. Energy +0.8 meV/atom.

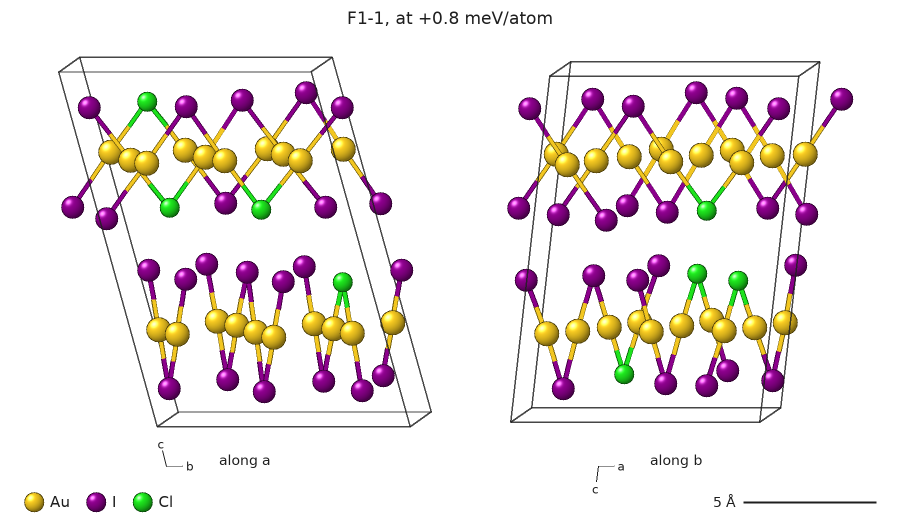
F1-1, at +0.8 meV/atom, seen along a (left) and along b (right), with its conventional cell outlined.

The special quasirandom structure of F1, relaxed:
P1; a 9.502, b 9.504, c 14.004, α 82.2, β 74.3, γ 90.0
Au 0.048 0.401 0.254
Au 0.952 0.100 0.256
Au 0.957 0.107 0.743
Au 0.652 0.199 0.744
Au 0.648 0.202 0.253
Au 0.548 0.903 0.250
Au 0.559 0.908 0.741
Au 0.253 0.006 0.757
Au 0.251 0.000 0.254
Au 0.150 0.700 0.253
Au 0.156 0.704 0.745
Au 0.857 0.805 0.745
Au 0.852 0.801 0.252
Au 0.749 0.502 0.252
Au 0.751 0.499 0.745
Au 0.452 0.597 0.744
Au 0.454 0.600 0.250
Au 0.354 0.299 0.253
Au 0.345 0.293 0.756
Au 0.052 0.398 0.742
I 0.044 0.028 0.414
I 0.851 0.926 0.901
I 0.264 0.381 0.097
I 0.638 0.829 0.408
I 0.443 0.728 0.897
I 0.863 0.181 0.098
I 0.238 0.609 0.409
I 0.044 0.513 0.899
I 0.273 0.899 0.595
I 0.459 0.981 0.091
I 0.829 0.410 0.412
I 0.632 0.316 0.902
I 0.866 0.683 0.589
I 0.066 0.784 0.093
I 0.455 0.463 0.594
I 0.668 0.586 0.090
Cl 0.054 0.281 0.603
Cl 0.668 0.082 0.603
Cl 0.446 0.223 0.392
Cl 0.242 0.122 0.899
Au has 2 I/Cl at 2.36–2.61 Å.
Volume 30.13 Å³/atom. Energy +1.3 meV/atom.

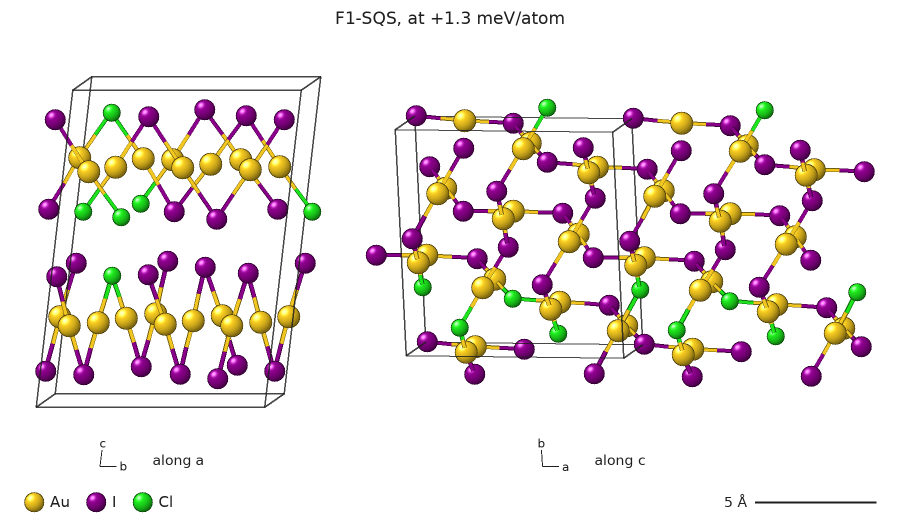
F1-SQS, at +1.3 meV/atom, seen along a (left) and along c (right), with its conventional cell outlined.

## Framework F2

Framework F2 was taken from state S465. In its cell of 40 atoms, Cl and I share sites, which gives 4845 arrangements. With the shared sites taken as alike it has space group Cmme, and 20 symmetry operations map the cell on itself. Symmetry leaves 267 distinct ones, and all were relaxed.

The lowest ordering of F2:
C2/m; a 22.723, b 5.880, c 9.088, α 90.0, β 94.5, γ 90.0
Au 8j 0.151 0.745 0.200
Au 8j 0.450 0.750 0.601
Au 4e 0.250 0.750 0.000
I 4i 0.091 0.000 0.013
I 4i 0.379 0.500 0.429
I 4i 0.017 0.500 0.781
I 4i 0.198 0.500 0.792
Cl 4i 0.205 0.500 0.368
Au has 2 I/Cl at 2.37–2.61 Å.
Volume 30.26 Å³/atom. Energy +3.1 meV/atom.

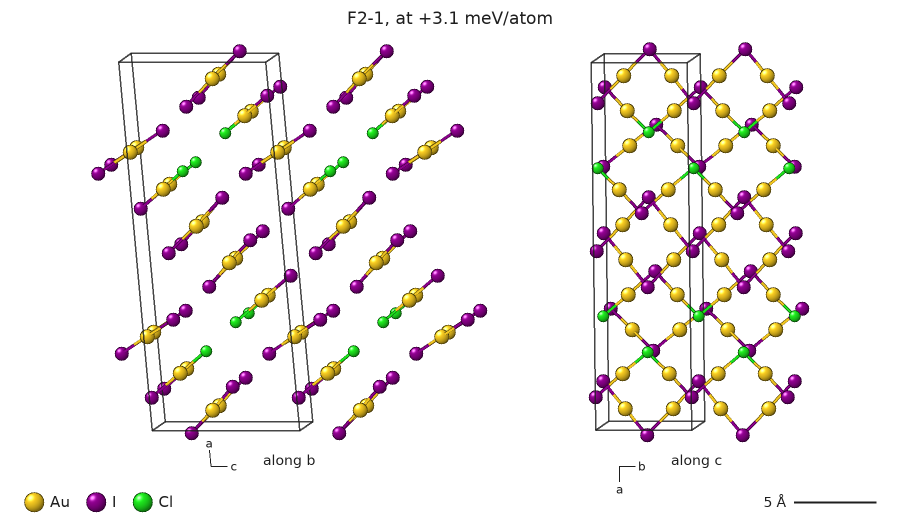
F2-1, at +3.1 meV/atom, seen along b (left) and along c (right), with its conventional cell outlined.

The special quasirandom structure of F2, relaxed:
P1; a 10.871, b 10.879, c 11.784, α 101.7, β 93.6, γ 115.0
Au 0.353 0.548 0.298
Au 0.798 0.406 0.906
Au 0.044 0.654 0.907
Au 0.500 0.502 0.500
Au 0.251 0.248 0.496
Au 0.200 0.598 0.100
Au 0.950 0.348 0.100
Au 0.899 0.696 0.698
Au 0.651 0.448 0.697
Au 0.099 0.296 0.298
Au 0.848 0.050 0.301
Au 0.298 0.912 0.909
Au 0.543 0.156 0.907
Au 0.999 0.996 0.497
Au 0.749 0.750 0.501
Au 0.699 0.101 0.101
Au 0.452 0.853 0.101
Au 0.398 0.203 0.701
Au 0.147 0.951 0.702
Au 0.600 0.801 0.301
I 0.030 0.044 0.171
I 0.162 0.548 0.420
I 0.238 0.662 0.788
I 0.931 0.744 0.370
I 0.066 0.247 0.626
I 0.139 0.346 0.979
I 0.837 0.447 0.568
I 0.961 0.942 0.833
I 0.543 0.554 0.171
I 0.659 0.052 0.425
I 0.732 0.155 0.787
I 0.438 0.255 0.366
I 0.564 0.751 0.632
I 0.257 0.851 0.216
I 0.334 0.952 0.574
I 0.472 0.454 0.831
Cl 0.866 0.638 0.017
Cl 0.766 0.333 0.203
Cl 0.367 0.145 0.018
Cl 0.633 0.871 0.994
Au has 2 I/Cl at 2.33–2.61 Å.
Volume 30.49 Å³/atom. Energy +6.3 meV/atom.

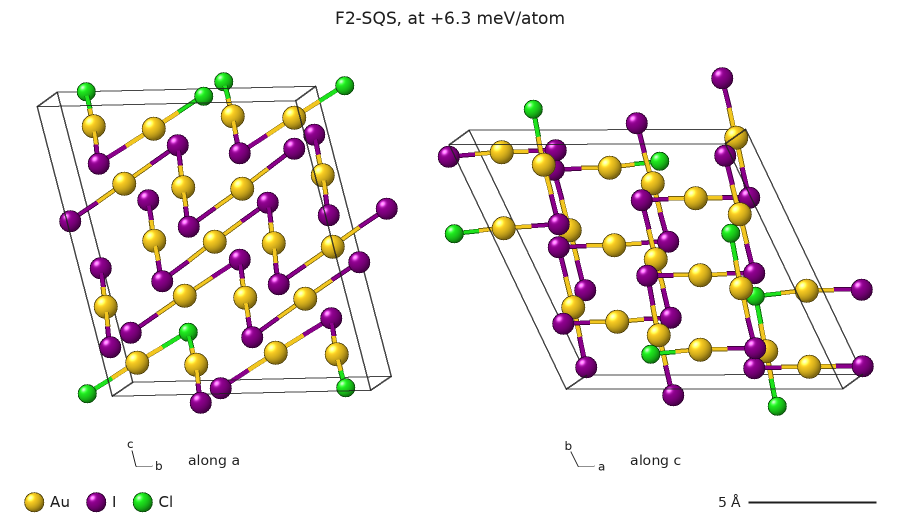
F2-SQS, at +6.3 meV/atom, seen along a (left) and along c (right), with its conventional cell outlined.

## Competing phases

50 phases of these elements were relaxed in the same potential. They are known or predicted structures, some with an element swapped. The lowest mixture of them with the composition Au5I4Cl, by shares of the atoms, with formation energies in eV per atom:
0.1333 of AuCl3 (P21/c), -0.1948
0.3333 of Au (Fm-3m), 0.0000
0.5333 of AuI3 (P21/c), -0.0062
The mixture's formation energy is -0.0293 and that of the lowest state of Au5I4Cl is 0.0096 eV per atom, so the crystal lies 38.9 meV/atom above the mixture at 0 K, without zero-point energy. At 0 K in this potential, Au5I4Cl is unstable against decomposition into AuCl3, Au and AuI3. A competing phase that the list lacks would raise that height.

Other phases, with the space group that each started in, its formation energy in eV per atom and its height in meV per atom above that mixture's plane:
AuCl3 (P21/c) -0.193, +2
AuICl2 (Pnma) -0.128, +4
I2 (Cmce) 0.000, +8
Au (P63/mmc) 0.009, +8
Au (Cmcm) 0.009, +8
AuCl2 (P-1) -0.160, +13
AuI3 (P21/c) 0.007, +13
I3Cl (Pmmn) -0.057, +14
AuI5 (C2/c) 0.011, +18
I11Cl5 (Fmm2) -0.068, +19
ICl (P21/c) -0.113, +21
Au2I3Cl2 (P-1) -0.053, +25
AuI7 (P1) 0.018, +25
ICl (P21/c) -0.107, +27
I3Cl (P-1) -0.043, +28
ICl (Cmcm) -0.102, +32
AuI2 (P-1) 0.026, +32
AuI (P42/ncm) 0.030, +34
I2Cl (C2) -0.056, +36
AuI (C2/m) 0.035, +39
I5Cl (P1) -0.010, +41
AuI2 (P-1) 0.036, +41
Au4I3Cl (Cmm2) 0.006, +41
AuCl (I41/amd) -0.088, +42
AuI5 (P-1) 0.037, +44
I7Cl (P1) 0.005, +45
Au4ICl3 (Cmm2) -0.048, +50
AuCl (P42/ncm) -0.077, +53
Au2I3Cl (P-1) 0.009, +56
Au2I13 (P-1) 0.059, +66
ICl3 (P-1) -0.128, +69
AuI (I41/amd) 0.069, +74
I4Cl (P1) 0.015, +74
ICl3 (P21/c) -0.119, +78
ICl2 (P1) -0.098, +78
AuCl2 (C2/m) -0.069, +104
I5Cl (Cm) 0.058, +108
I2 (Immm) 0.119, +127
I2 (I4/mmm) 0.141, +150
AuCl5 (Cmc21) -0.025, +192
ICl5 (Pm) -0.021, +196
Au2Cl13 (P-1) -0.007, +219
Cl2 (Cmce) 0.000, +260
ICl4 (P2/c) 0.079, +288
Cl2 (P42/ncm) 0.080, +340

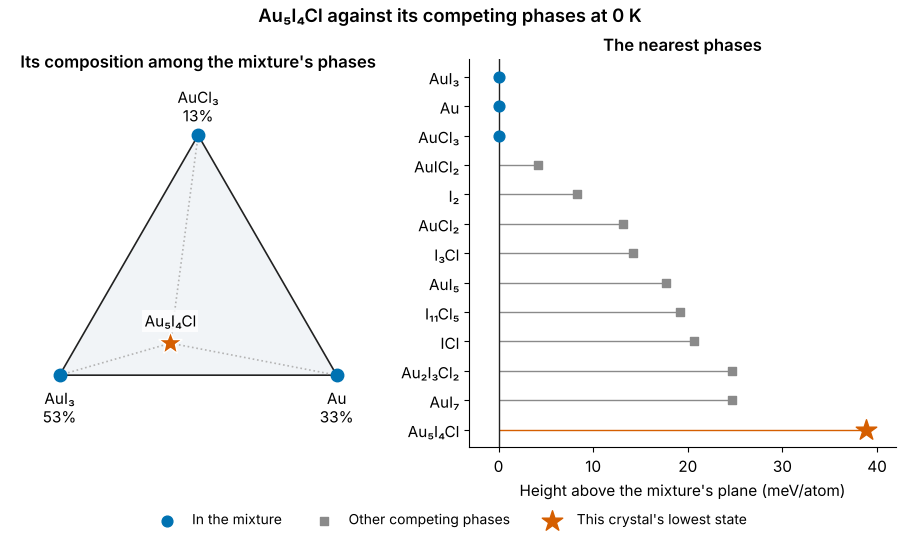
At 0 K the lowest state of Au5I4Cl lies 38.9 meV/atom above the lowest mixture of the competing phases that were tried, which by shares of the atoms is 53% AuI3, 33% Au and 13% AuCl3. On the right, the lowest form of each nearby phase is set against a plane through the mixture's energies.

## The polymorphs against temperature

A polymorph is one ordered structure, or one framework with all its orderings, and states of nearly the same structure count as one. Its free energy is its static energy, with the free energy of its own orderings if it has any, plus harmonic vibrations, which for a framework are interpolated between those of up to three orderings. The symmetry copies of a framework's lowest ordering don't count as entropy in it. Polymorphs don't mix: at each temperature the crystal takes the one of lowest free energy. The harmonic estimate flatters floppy frameworks, above all when hot, and knows nothing of melting. Orderings are worked out for only a few frameworks at most, so any other polymorph has no entropy of mixing, and its free energy is an upper bound.

The polymorphs in order of free energy at 300 K, with the space group (at a tolerance of its own, so it can differ from the other tables') and the volume in Å³/atom of the lowest state, and the energy in meV per atom above the products: static, and then the free energy at 100, 300, 600 and 900 K:
F1, P1, 30.17: +39.7; +33.7, +21.4, +88.8, +181.4 (orderings of one framework)
F2, C2/m, 30.26: +42.0; +37.0, +25.6, +92.8, +185.2 (orderings of one framework)
S480, Cmm2, 30.11: +43.3; +37.9, +28.2, +99.8, +196.8
S531, Cmm2, 30.13: +44.4; +39.1, +29.5, +101.3, +198.4
S575, P1, 30.30: +44.8; +39.7, +30.1, +102.0, +199.2
S680, P1, 30.49: +46.9; +41.6, +32.1, +104.1, +201.4
S699, P1, 30.77: +51.7; +45.6, +34.3, +103.6, +198.3
S685, P1, 30.36: +49.1; +44.2, +34.8, +107.0, +204.6
S690, P1, 30.55: +50.8; +45.1, +35.0, +106.0, +202.4
S686, P1, 30.51: +50.3; +44.9, +35.1, +105.8, +201.5
S689, P1, 30.56: +50.6; +45.2, +35.3, +106.7, +203.3 (its lowest state is S687)
S712, P1, 30.81: +52.0; +46.7, +35.5, +105.0, +199.8 (its lowest state is S704)
S709, P1, 30.64: +51.9; +46.4, +35.8, +106.1, +201.7 (its lowest state is S701)
S695, P1, 31.22: +51.2; +46.0, +36.4, +108.3, +205.5
S722, P-1, 29.62: +53.8; +47.8, +36.8, +106.5, +201.5 (vibrations borrowed from the most alike state)
S826, P1, 30.92: +57.7; +51.2, +39.2, +107.4, +200.9

Would Au5I4Cl split into other compounds? At each temperature in K, its lowest polymorph, that polymorph's free energy in meV per atom above the products', so that it splits where this is positive, and the reaction:
0 (static): S1, +38.9; 3 Au5I4Cl → AuCl3 + 10 Au + 4 AuI3
100: F1, +33.7; 3 Au5I4Cl → AuCl3 + 10 Au + 4 AuI3
200: F1, +27.6; 3 Au5I4Cl → AuCl3 + 10 Au + 4 AuI3
300: F1, +21.4; 3 Au5I4Cl → AuCl3 + 14 Au + 12 I (as solid I2)
450: F1, +40.7; 2 Au5I4Cl → 10 Au + 2 ICl (gas) + 3 I2 (gas)
600: F1, +88.8; 2 Au5I4Cl → 10 Au + 2 ICl (gas) + 3 I2 (gas)
750: F1, +135.6; 2 Au5I4Cl → 10 Au + 2 ICl (gas) + 3 I2 (gas)
900: F1, +181.4; 2 Au5I4Cl → 10 Au + 2 ICl (gas) + 3 I2 (gas)

In this potential, at 100 and 200 K Au5I4Cl is unstable, and would split into Au, AuCl3 and AuI3; at 300 K it is unstable, and would split into Au, AuCl3 and I2; at 450, 600, 750 and 900 K it is unstable, and would split into Au, I2 gas and ICl gas. The products are the lowest mixture of the competing phases at each temperature, as ordered harmonic solids or ideal gases at 1 bar. There are no liquids, so a temperature at which a gas appears is rough. They form no solid solutions, which flatters a hot crystal. Nothing here says how fast it would split. Among the products at 0 K, AuI3 came from a known structure with an element swapped.

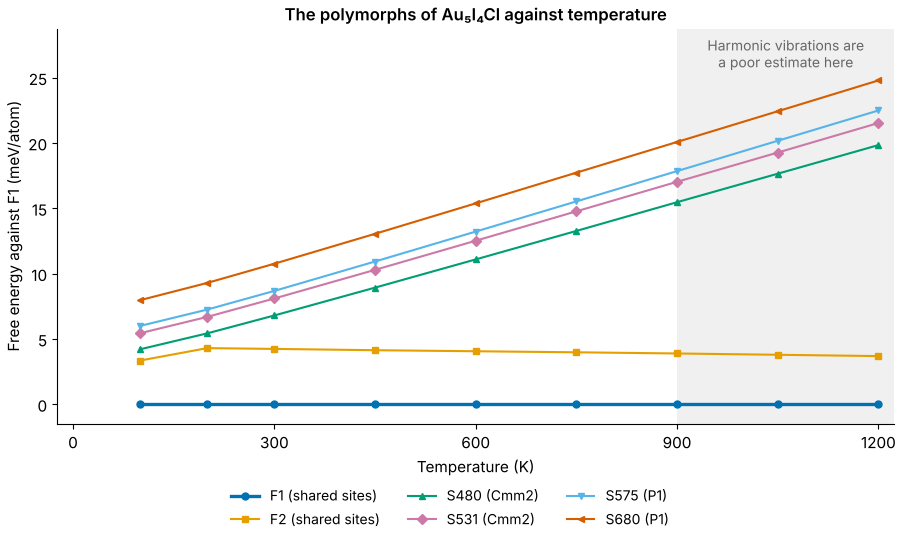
The free energies of the 6 polymorphs that come nearest to the lowest at some temperature up to 900 K, each with harmonic vibrations and any orderings of its own. The lowest is F1 from 100 to 900 K. The next is F2 at 300 K, 4.2 meV/atom higher, and F2 at 900 K, 3.9 meV/atom higher.

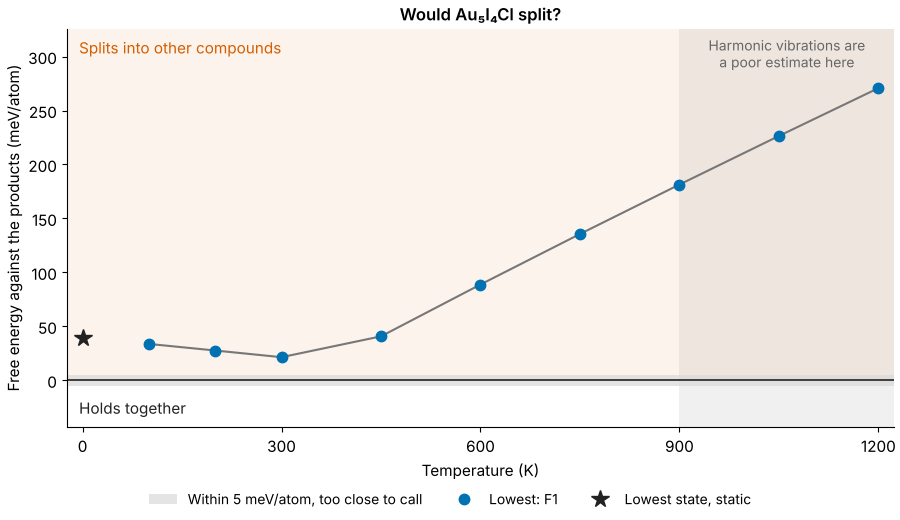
The free energy of the lowest polymorph against the lowest products at each temperature, in the learned potential with harmonic vibrations on both sides. It lies at +21.4 meV/atom at 300 K and +181.4 at 900 K. The products are Au, AuCl3 and I2 at 300 K, and Au, I2 gas and ICl gas at 900 K. They form no solid solutions, and nothing is allowed to melt.
